# Local structure and the atoms' vibrations: Sm4Au3Br11, polymorph S6

The nominal charges in Sm4Au3Br11 are Sm +2, Au +1 and Br -1.

The phonons here are calculated in the learned interatomic potential that was used for the structure search.

Total scattering and X-ray absorption fine structure see distances between atoms, blurred by vibration. Neighbours tend to move together, so the blur is less than their separate motions would give. For two atoms joined by the unit vector d, the mean square relative displacement is σ² = d·U₁·d + d·U₂·d − 2⟨(d·u₁)(d·u₂)⟩, where U is an atom's own mean square displacement and the last term is summed over all the phonons with their phases.

## Polymorph S6

The phonons are the learned potential's, from a supercell of 1440 atoms and a mesh of 10×10×4 wave vectors. Distances are those of its static structure, with no thermal expansion.

### Near contacts

Each row is a set of contacts that symmetry makes equal, in the first shell of its two elements. Two elements are listed if their shortest distance is within 1.25 times the larger of their nearest-neighbour distances. A shell ends at the widest gap in their distances that begins within 1.35 times the shortest. σ² is in Å². The last column is the share of the two atoms' separate motion at 300 K that their moving together removes.

| Pair | Length (Å) | In the primitive cell | σ² at 20 K | σ² at 100 K | σ² at 200 K | σ² at 300 K | σ² at 450 K | σ² at 600 K | Correlation |
| --- | --- | --- | --- | --- | --- | --- | --- | --- | --- |
| Sm–Br | 2.857 | 2 | 0.0021 | 0.0028 | 0.0045 | 0.0064 | 0.0094 | 0.0125 | 80% |
| Sm–Br | 2.863 | 2 | 0.0022 | 0.0028 | 0.0046 | 0.0066 | 0.0097 | 0.0128 | 79% |
| Sm–Br | 2.866 | 2 | 0.0022 | 0.0029 | 0.0047 | 0.0067 | 0.0098 | 0.0130 | 81% |
| Sm–Br | 2.867 | 2 | 0.0022 | 0.0029 | 0.0048 | 0.0068 | 0.0100 | 0.0133 | 81% |
| Sm–Br | 2.877 | 2 | 0.0022 | 0.0029 | 0.0048 | 0.0069 | 0.0102 | 0.0135 | 77% |
| Sm–Br | 2.903 | 2 | 0.0023 | 0.0032 | 0.0053 | 0.0076 | 0.0112 | 0.0149 | 79% |
| Sm–Br | 2.924 | 2 | 0.0023 | 0.0033 | 0.0055 | 0.0079 | 0.0116 | 0.0154 | 75% |
| Sm–Br | 2.937 | 2 | 0.0024 | 0.0035 | 0.0058 | 0.0085 | 0.0125 | 0.0165 | 73% |
| Sm–Br | 2.954 | 2 | 0.0024 | 0.0035 | 0.0060 | 0.0086 | 0.0127 | 0.0169 | 70% |
| Sm–Br | 2.963 | 2 | 0.0025 | 0.0037 | 0.0063 | 0.0091 | 0.0134 | 0.0178 | 75% |
| Sm–Br | 2.965 | 2 | 0.0025 | 0.0036 | 0.0062 | 0.0090 | 0.0133 | 0.0176 | 72% |
| Sm–Br | 2.967 | 2 | 0.0025 | 0.0036 | 0.0062 | 0.0089 | 0.0132 | 0.0174 | 66% |
| Sm–Br | 2.975 | 2 | 0.0026 | 0.0038 | 0.0066 | 0.0096 | 0.0142 | 0.0188 | 69% |
| Sm–Br | 2.982 | 2 | 0.0026 | 0.0038 | 0.0065 | 0.0094 | 0.0139 | 0.0184 | 70% |
| Sm–Br | 2.989 | 2 | 0.0026 | 0.0039 | 0.0068 | 0.0099 | 0.0146 | 0.0194 | 68% |
| Sm–Br | 3.000 | 2 | 0.0027 | 0.0041 | 0.0072 | 0.0104 | 0.0154 | 0.0205 | 65% |
| Sm–Br | 3.001 | 2 | 0.0026 | 0.0040 | 0.0068 | 0.0099 | 0.0147 | 0.0195 | 64% |
| Sm–Br | 3.003 | 2 | 0.0027 | 0.0041 | 0.0070 | 0.0102 | 0.0151 | 0.0201 | 66% |
| Sm–Br | 3.008 | 2 | 0.0027 | 0.0041 | 0.0071 | 0.0104 | 0.0154 | 0.0204 | 62% |
| Sm–Br | 3.013 | 2 | 0.0027 | 0.0043 | 0.0074 | 0.0108 | 0.0160 | 0.0212 | 64% |
| Sm–Br | 3.014 | 2 | 0.0026 | 0.0040 | 0.0069 | 0.0100 | 0.0147 | 0.0196 | 60% |
| Sm–Br | 3.017 | 2 | 0.0028 | 0.0043 | 0.0076 | 0.0111 | 0.0164 | 0.0218 | 64% |
| Sm–Br | 3.041 | 2 | 0.0029 | 0.0047 | 0.0083 | 0.0121 | 0.0180 | 0.0239 | 64% |
| Sm–Br | 3.052 | 2 | 0.0029 | 0.0047 | 0.0083 | 0.0122 | 0.0180 | 0.0239 | 59% |
| Sm–Br | 3.068 | 2 | 0.0029 | 0.0050 | 0.0088 | 0.0129 | 0.0192 | 0.0254 | 56% |
| Sm–Br | 3.122 | 2 | 0.0033 | 0.0061 | 0.0110 | 0.0162 | 0.0242 | 0.0321 | 45% |
| Sm–Br | 3.177 | 2 | 0.0036 | 0.0070 | 0.0129 | 0.0191 | 0.0284 | 0.0377 | 35% |
| Sm–Br | 3.206 | 2 | 0.0038 | 0.0077 | 0.0143 | 0.0211 | 0.0314 | 0.0418 | 30% |
| Au–Br | 2.537 | 2 | 0.0017 | 0.0022 | 0.0035 | 0.0049 | 0.0072 | 0.0095 | 79% |
| Au–Br | 2.835 | 2 | 0.0031 | 0.0059 | 0.0108 | 0.0159 | 0.0237 | 0.0315 | 48% |
| Au–Br | 2.855 | 2 | 0.0033 | 0.0065 | 0.0121 | 0.0178 | 0.0265 | 0.0352 | 43% |
| Au–Br | 2.987 | 2 | 0.0030 | 0.0056 | 0.0102 | 0.0150 | 0.0222 | 0.0296 | 53% |
| Au–Br | 3.004 | 2 | 0.0033 | 0.0067 | 0.0123 | 0.0182 | 0.0271 | 0.0361 | 54% |
| Sm–Au | 3.089 | 2 | 0.0023 | 0.0047 | 0.0087 | 0.0128 | 0.0191 | 0.0254 | 56% |
| Sm–Au | 3.091 | 2 | 0.0022 | 0.0044 | 0.0081 | 0.0119 | 0.0177 | 0.0235 | 56% |
| Sm–Au | 3.113 | 2 | 0.0024 | 0.0050 | 0.0094 | 0.0139 | 0.0208 | 0.0276 | 61% |
| Sm–Au | 3.141 | 2 | 0.0024 | 0.0054 | 0.0101 | 0.0150 | 0.0223 | 0.0297 | 52% |
| Sm–Au | 3.352 | 2 | 0.0029 | 0.0071 | 0.0136 | 0.0202 | 0.0302 | 0.0402 | 29% |
| Sm–Au | 3.369 | 2 | 0.0029 | 0.0072 | 0.0136 | 0.0202 | 0.0302 | 0.0402 | 31% |
| Sm–Au | 3.515 | 2 | 0.0034 | 0.0097 | 0.0188 | 0.0280 | 0.0419 | 0.0557 | 20% |
| Au–Au | 2.604 | 1 | 0.0012 | 0.0018 | 0.0031 | 0.0045 | 0.0066 | 0.0087 | 85% |
| Au–Au | 2.667 | 2 | 0.0013 | 0.0018 | 0.0030 | 0.0044 | 0.0065 | 0.0086 | 84% |
| Au–Au | 2.743 | 2 | 0.0016 | 0.0026 | 0.0047 | 0.0068 | 0.0102 | 0.0135 | 75% |
| Au–Au | 2.765 | 2 | 0.0017 | 0.0029 | 0.0052 | 0.0077 | 0.0114 | 0.0151 | 79% |
| Au–Au | 2.767 | 2 | 0.0017 | 0.0031 | 0.0057 | 0.0084 | 0.0124 | 0.0165 | 76% |
| Au–Au | 2.774 | 2 | 0.0018 | 0.0035 | 0.0065 | 0.0096 | 0.0143 | 0.0190 | 66% |

Where a shell is narrow, a measurement sees its thermal σ² and the static variance of its lengths added together. By kind, and split at any gap of over 0.2 Å, these are:

| Pair | Contacts in the primitive cell | Mean length (Å) | Static variance (Å²) | Thermal σ² at 20 K (Å²) | At 300 K | Range of lengths (Å) | Range of σ² at 300 K |
| --- | --- | --- | --- | --- | --- | --- | --- |
| Sm–Br | 56 | 2.986 | 0.0075 | 0.0026 | 0.0103 | 2.857 to 3.206 | 0.0064 to 0.0211 |
| Au–Br from 2.54 Å | 2 | 2.537 | 0.0000 | 0.0017 | 0.0049 | 2.537 to 2.537 | 0.0049 to 0.0049 |
| Au–Br from 2.83 Å | 8 | 2.920 | 0.0057 | 0.0032 | 0.0167 | 2.835 to 3.004 | 0.0150 to 0.0182 |
| Sm–Au from 3.09 Å | 8 | 3.108 | 0.0004 | 0.0023 | 0.0134 | 3.089 to 3.141 | 0.0119 to 0.0150 |
| Sm–Au from 3.35 Å | 6 | 3.412 | 0.0054 | 0.0031 | 0.0228 | 3.352 to 3.515 | 0.0202 to 0.0280 |
| Au–Au | 11 | 2.731 | 0.0030 | 0.0016 | 0.0071 | 2.604 to 2.774 | 0.0044 to 0.0096 |

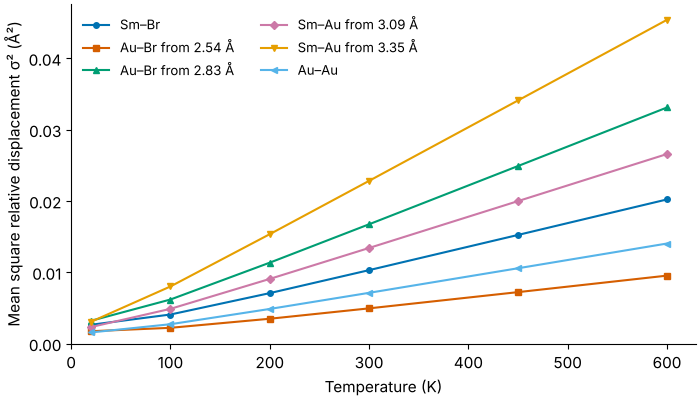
The mean σ² of each kind of near contact in S6. A stiff bond has a small value that rises slowly.

### Pair distribution

Every pair within 13.5 Å adds a Gaussian of variance σ² at its distance. With ρᵢⱼ(r) the pairs of two elements per Å and per atom, each counted from both of its atoms, ρ the atoms per Å³ and w an element's weight, G(r) = Σ wᵢ·wⱼ·ρᵢⱼ(r)/(⟨w⟩²·r) − 4πr·ρ. Here ρ = 1/28.837. For X-rays w is taken as the atomic number, and for neutrons it is the natural element's scattering length in pymatgen's table. At 300 K, in 1/Å²:

| r (Å) | X-rays | neutrons |
| --- | --- | --- |
| 1.20 | −0.52 | −0.52 |
| 1.30 | −0.57 | −0.57 |
| 1.40 | −0.61 | −0.61 |
| 1.50 | −0.65 | −0.65 |
| 1.60 | −0.70 | −0.70 |
| 1.70 | −0.74 | −0.74 |
| 1.80 | −0.78 | −0.78 |
| 1.90 | −0.83 | −0.83 |
| 2.00 | −0.87 | −0.87 |
| 2.10 | −0.92 | −0.92 |
| 2.20 | −0.96 | −0.96 |
| 2.30 | −1.00 | −1.00 |
| 2.40 | −0.99 | −0.98 |
| 2.50 | −0.65 | −0.60 |
| 2.60 | 0.28 | 0.02 |
| 2.70 | 1.45 | 0.70 |
| 2.80 | 2.20 | 0.76 |
| 2.90 | 2.79 | 0.32 |
| 3.00 | 2.77 | −0.09 |
| 3.10 | 1.66 | −0.58 |
| 3.20 | 0.38 | −0.82 |
| 3.30 | −0.18 | −0.49 |
| 3.40 | −0.15 | 0.26 |
| 3.50 | 0.17 | 1.51 |
| 3.60 | 0.46 | 2.58 |
| 3.70 | 0.42 | 2.57 |
| 3.80 | 0.07 | 1.74 |
| 3.90 | −0.34 | 0.78 |
| 4.00 | −0.41 | 0.16 |
| 4.10 | −0.16 | −0.05 |
| 4.20 | −0.11 | −0.11 |
| 4.30 | −0.35 | −0.18 |
| 4.40 | −0.59 | −0.31 |
| 4.50 | −0.74 | −0.49 |
| 4.60 | −0.77 | −0.67 |
| 4.70 | −0.62 | −0.80 |
| 4.80 | −0.24 | −0.81 |
| 4.90 | 0.18 | −0.68 |
| 5.00 | 0.25 | −0.55 |
| 5.10 | 0.06 | −0.51 |
| 5.20 | −0.09 | −0.43 |
| 5.30 | −0.27 | −0.36 |
| 5.40 | −0.26 | −0.04 |
| 5.50 | 0.15 | 0.75 |
| 5.60 | 0.56 | 1.33 |
| 5.70 | 0.50 | 1.01 |
| 5.80 | 0.02 | 0.17 |
| 5.90 | −0.39 | −0.44 |
| 6.00 | −0.43 | −0.62 |
| 6.10 | −0.16 | −0.45 |
| 6.20 | 0.25 | −0.11 |
| 6.30 | 0.63 | 0.16 |
| 6.40 | 0.92 | 0.25 |
| 6.50 | 0.89 | 0.16 |
| 6.60 | 0.42 | 0.00 |
| 6.70 | −0.20 | −0.05 |
| 6.80 | −0.56 | 0.10 |
| 6.90 | −0.59 | 0.30 |
| 7.00 | −0.43 | 0.36 |
| 7.10 | −0.20 | 0.31 |
| 7.20 | 0.05 | 0.27 |
| 7.30 | 0.23 | 0.17 |
| 7.40 | 0.27 | −0.08 |
| 7.50 | 0.23 | −0.38 |
| 7.60 | 0.24 | −0.49 |
| 7.70 | 0.22 | −0.37 |
| 7.80 | 0.13 | −0.17 |
| 7.90 | −0.03 | −0.02 |
| 8.00 | −0.23 | 0.07 |

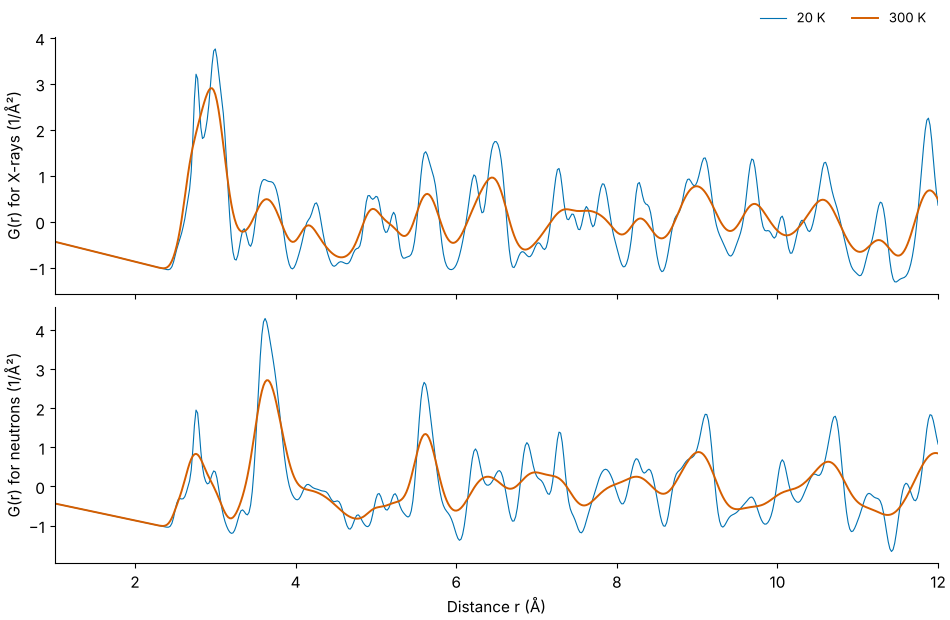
The reduced pair distribution function of S6 at 20 and 300 K, weighted for X-rays and for neutrons. The peaks' widths come from harmonic vibration alone, with no instrument's blur.

### Kinetic energies and isotopes

An atom's kinetic energy K is half of its share of every mode's energy, and its mean force constant is its mass times its mean square angular frequency. K exceeds the classical 3kT/2 by an amount that, when hot, goes as the force constant over the mass, so among one element's sites the stiffest draws the heavy isotopes most. Modes too soft to count elsewhere are given their classical energy here. For a nominal isotope one unit heavier than the element's mean mass m, whether or not it has one, ln β = (K/kT − 3/2)/(m + 1), to first order in the mass. For the first site below at 300 K that is (39.787/25.852 − 1.5)/(79.90 + 1) = 0.48×10⁻³. Between two phases at equilibrium the difference of their 1000 ln β is the vibrational part of the fractionation, per thousand. In the heaviest elements the nucleus's size matters more.

| Element | Atoms | Nearest neighbour (Å) | K at 20 K (meV) | K at 300 K | K at 600 K | Force constant (N/m) | 1000 ln β at 300 K | At 600 K |
| --- | --- | --- | --- | --- | --- | --- | --- | --- |
| Br | 2 | 3.000 | 10.373 | 39.787 | 78.063 | 64 | 0.48 | 0.12 |
| Br | 2 | 2.989 | 10.361 | 39.784 | 78.062 | 64 | 0.48 | 0.12 |
| Br | 2 | 2.835 | 9.850 | 39.675 | 78.007 | 57 | 0.43 | 0.11 |
| Br | 2 | 2.537 | 11.356 | 40.008 | 78.175 | 79 | 0.59 | 0.15 |
| Br | 2 | 2.877 | 10.081 | 39.760 | 78.050 | 63 | 0.47 | 0.12 |
| Br | 2 | 2.937 | 10.357 | 39.779 | 78.059 | 64 | 0.48 | 0.12 |
| Br | 2 | 2.924 | 10.452 | 39.788 | 78.064 | 64 | 0.48 | 0.12 |
| Br | 2 | 3.003 | 10.353 | 39.777 | 78.058 | 64 | 0.48 | 0.12 |
| Br | 2 | 2.863 | 10.281 | 39.798 | 78.069 | 65 | 0.49 | 0.12 |
| Br | 2 | 3.001 | 10.452 | 39.799 | 78.069 | 65 | 0.49 | 0.12 |
| Br | 2 | 2.857 | 10.408 | 39.823 | 78.081 | 67 | 0.50 | 0.13 |
| Sm | 2 | 2.863 | 9.638 | 39.726 | 78.033 | 114 | 0.24 | 0.06 |
| Sm | 2 | 2.857 | 9.506 | 39.698 | 78.019 | 111 | 0.24 | 0.06 |
| Sm | 2 | 2.877 | 9.352 | 39.666 | 78.002 | 107 | 0.23 | 0.06 |
| Sm | 2 | 2.903 | 9.826 | 39.735 | 78.037 | 115 | 0.24 | 0.06 |
| Au | 2 | 2.667 | 7.771 | 39.407 | 77.872 | 99 | 0.12 | 0.03 |
| Au | 2 | 2.667 | 8.389 | 39.500 | 77.919 | 113 | 0.14 | 0.04 |
| Au | 2 | 2.537 | 8.075 | 39.511 | 77.925 | 116 | 0.14 | 0.04 |

## Limits

As a test, six supercells were drawn from the harmonic phonons' own distribution of displacements, with zero-point motion. This is the rms force that the harmonic constants miss in them, as a share of the whole, at the first of 100, 300 and 600 K where it passes 40%. The test's supercell is smaller than the phonons', and has harmonic constants of its own. A large share need not shift an element's mean frequency much.

| T (K) | All atoms of S6 | Br | Sm | Au |
| --- | --- | --- | --- | --- |
| 600 | 40% | 37% | 39% | 46% |

The motion is harmonic, so the peaks are symmetric. These values have no error bar of their own. The potential has no spins, so magnetic order, its heat capacity and its coupling to the lattice are left out. In S6 40% of the rms force at 600 K isn't harmonic, so its values at that temperature and above are rough. No separate long-range electric term is added to the phonons, so the splitting of longitudinal from transverse optical modes is missing at Γ and rough near it. Neutrons are strongly absorbed by natural Sm, and that absorption is left out.
